# Adsorption of small molecules: Ba2Ge3Br16, polymorph S1

The nominal charges in Ba2Ge3Br16 are Ba +2, Ge +4 and Br -1.

## Set-up

The slabs are cut from polymorph S1, as DFT relaxed it. Its indices are those of the surface energies.

The adsorption energy is E = E_both − E_slab − E_molecule, which is negative where the molecule binds. It bears on how the crystal takes to air, and on its use as a sensor or a catalyst.

The face is (001), on its best cut. It is the upper side of the (001) slab, whose other side differs and isn't searched. It is in a slab of 42 atoms whose surface cell is 8.23 by 8.30 Å at 90.0°, with one molecule in it. The sites are searched in PET-MAD, an open machine-learned potential trained on r²SCAN, with the D3 dispersion correction added. In each try the molecule is turned at random, lowered at a random place until it touches, and relaxed together with 10 of the slab's atoms. Those over 4 Å under the top are held. Water is also started split, as OH and H. A molecule counts as split if its own bonds have changed. After each try the molecule is taken away and the face relaxed again. If that lies over 0.05 eV under the clean face, the molecule has also set off a change of the face, and E_slab is the changed face's energy. A try doesn't count if it gains over 6 eV, if it only swaps an H with the slab, or if the molecule or a piece of it ends over 4.5 Å from the slab.

## The search

PET-MAD returned −149.0749 eV for the clean slab, and the following for the molecules alone.

| Molecule | Energy (eV) | Bonds (Å) |
| --- | --- | --- |
| H₂O | −15.3019 | O–H 0.96, O–H 0.96 |
| CO₂ | −24.7570 | C–O 1.16, C–O 1.16 |
| CO | −16.0395 | O–C 1.13 |
| NH₃ | −20.7768 | N–H 1.01, N–H 1.01, N–H 1.01 |

### H₂O

The contacts are the shortest distance from each of the molecule's elements to the slab, and name the molecule's atom first. The height is its mean above the face's outermost atom.

| Started | Ended | Energy (eV) | E_slab (eV) | Adsorption energy (eV) | Its bonds (Å) | Closest contacts (Å) | Height (Å) | Face's largest move (Å) | Counts |
| --- | --- | --- | --- | --- | --- | --- | --- | --- | --- |
| whole | whole | −164.6275 | −149.0749 | −0.251 | O–H 0.96, O–H 0.96 | H–Br 2.89, O–Br 3.21 | 1.68 | 0.15 | yes |
| split | whole | −164.6263 | −149.0749 | −0.250 | O–H 0.96, O–H 0.96 | H–Br 2.86, O–Br 3.21 | 1.62 | 0.13 | yes |
| whole | whole | −164.6256 | −149.0749 | −0.249 | O–H 0.96, O–H 0.96 | H–Br 2.87, O–Br 3.19 | 1.72 | 0.14 | yes |
| whole | whole | −164.6251 | −149.0749 | −0.248 | O–H 0.96, O–H 0.96 | H–Br 2.87, O–Br 3.21 | 1.71 | 0.11 | yes |
| whole | whole | −164.6234 | −149.0749 | −0.247 | O–H 0.96, O–H 0.96 | H–Br 2.83, O–Br 3.17 | 1.67 | 0.17 | yes |
| whole | whole | −164.6234 | −149.0749 | −0.247 | O–H 0.96, O–H 0.96 | H–Br 2.81, O–Br 3.22 | 1.74 | 0.17 | yes |
| whole | whole | −164.6206 | −149.0749 | −0.244 | O–H 0.96, O–H 0.96 | H–Br 2.77, O–Br 3.23 | 1.71 | 0.17 | yes |
| whole | whole | −164.5896 | −149.0749 | −0.213 | O–H 0.96, O–H 0.96 | H–Br 2.91, O–Br 3.17 | 2.00 | 0.11 | yes |
| split | whole | −164.5802 | −149.0749 | −0.203 | O–H 0.96, O–H 0.96 | H–Br 3.03, O–Br 3.21 | 1.87 | 0.28 | yes |
| whole | whole | −164.5769 | −149.0749 | −0.200 | O–H 0.96, O–H 0.96 | H–Br 3.01, O–Br 3.26 | 1.98 | 0.22 | yes |
| whole | whole | −164.5720 | −149.0749 | −0.195 | O–H 0.96, O–H 0.96 | H–Br 3.00, O–Br 3.08 | 2.00 | 0.19 | yes |
| whole | whole | −164.5616 | −149.0749 | −0.185 | O–H 0.96, O–H 0.96 | H–Br 3.06, O–Br 3.14 | 2.11 | 0.26 | yes |
| whole | whole | −164.5184 | −149.0749 | −0.142 | O–H 0.96, O–H 0.96 | H–Br 2.91, O–Br 3.80 | 2.67 | 0.15 | yes |
| whole | whole | −164.5183 | −149.0749 | −0.142 | O–H 0.96, O–H 0.96 | H–Br 2.87, O–Br 3.80 | 2.92 | 0.05 | yes |
| whole | whole | −164.5177 | −149.0749 | −0.141 | O–H 0.96, O–H 0.96 | H–Br 2.94, O–Br 3.80 | 2.81 | 0.15 | yes |
| whole | whole | −164.5058 | −149.0749 | −0.129 | O–H 0.96, O–H 0.96 | H–Br 2.99, O–Br 3.31 | 2.82 | 0.14 | yes |
| split | split | −164.1055 | −149.0749 | 0.271 | O–H 0.97 | H–Br 1.43, O–Ge 1.74 | −2.71 | 3.31 | yes |
| split | split | −164.1055 | −149.0749 | 0.271 | O–H 0.97 | H–Br 1.45, O–Ge 1.77 | −1.81 | 3.17 | yes |
| split | split | −164.0652 | −149.0749 | 0.312 | O–H 0.96 | H–Br 1.43, O–Ge 1.76 | 0.16 | 1.74 | yes |
| split | split | −164.0500 | −149.0749 | 0.327 | O–H 0.96 | H–Br 1.43, O–Ge 1.76 | 0.02 | 1.73 | yes |
| split | split | −161.9726 | −149.0749 | 2.404 | O–H 0.97 | H–Br 1.47, O–Ge 1.84 | −0.44 | 0.65 | yes, though still falling |
| split | split | −161.3364 | −149.0749 | 3.040 | O–H 0.97 | H–Br 1.45, O–Br 2.04 | 0.95 | 0.69 | yes, though still falling |
| split | split | −161.2966 | −149.0749 | 3.080 | O–H 0.97 | H–Br 1.44, O–Br 1.93 | 0.61 | 0.89 | yes |
| split | split | −161.2934 | −149.0749 | 3.083 | O–H 0.97 | H–Br 1.43, O–Br 1.98 | −0.23 | 0.75 | yes |
| split | split | −161.2298 | −149.0749 | 3.147 | O–H 0.97 | H–Br 1.42, O–Br 1.95 | 0.95 | 0.76 | yes |
| split | split | −161.2226 | −149.0749 | 3.154 | O–H 0.97 | H–Br 1.44, O–Br 1.99 | −0.04 | 0.74 | yes |
| split | split | −161.2201 | −149.0749 | 3.157 | O–H 0.97 | H–Br 1.44, O–Br 1.93 | −0.31 | 0.88 | yes |
| split | split | −160.4200 | −149.0749 | 3.957 | O–H 0.98 | H–Br 1.44, O–Br 1.86 | −1.59 | 2.86 | yes |

### CO₂

| Started | Ended | Energy (eV) | E_slab (eV) | Adsorption energy (eV) | Its bonds (Å) | Closest contacts (Å) | Height (Å) | Face's largest move (Å) | Counts |
| --- | --- | --- | --- | --- | --- | --- | --- | --- | --- |
| whole | whole | −174.1743 | −149.0749 | −0.342 | C–O 1.16, C–O 1.16 | O–Br 3.46, C–Br 3.62 | 2.65 | 0.07 | yes |
| whole | whole | −174.1691 | −149.0749 | −0.337 | C–O 1.16, C–O 1.16 | O–Br 3.37, C–Br 3.51 | 2.58 | 0.11 | yes |
| whole | whole | −174.1687 | −149.0749 | −0.337 | C–O 1.16, C–O 1.16 | O–Br 3.54, C–Br 3.59 | 2.68 | 0.10 | yes |
| whole | whole | −174.1685 | −149.0749 | −0.337 | C–O 1.16, C–O 1.16 | O–Br 3.41, C–Br 3.55 | 2.58 | 0.08 | yes |
| whole | whole | −174.1634 | −149.0749 | −0.332 | C–O 1.16, C–O 1.16 | O–Br 3.67, C–Br 3.69 | 2.93 | 0.18 | yes |
| whole | whole | −174.1624 | −149.0749 | −0.331 | C–O 1.16, C–O 1.16 | O–Br 3.38, C–Br 3.48 | 2.61 | 0.21 | yes |
| whole | whole | −174.1618 | −149.0749 | −0.330 | C–O 1.16, C–O 1.16 | C–Br 3.50, O–Br 3.50 | 2.66 | 0.17 | yes |
| whole | whole | −174.1468 | −149.0749 | −0.315 | C–O 1.16, C–O 1.16 | O–Br 3.27, C–Br 3.53 | 2.79 | 0.16 | yes |
| whole | whole | −174.1367 | −149.0749 | −0.305 | C–O 1.16, C–O 1.16 | O–Br 3.57, C–Br 3.63 | 3.02 | 0.12 | yes |
| whole | whole | −174.1272 | −149.0749 | −0.295 | C–O 1.16, C–O 1.16 | O–Br 3.26, C–Br 3.54 | 2.79 | 0.13 | yes |
| whole | whole | −174.1251 | −149.0749 | −0.293 | C–O 1.16, C–O 1.16 | O–Br 3.51, C–Br 3.51 | 2.63 | 0.10 | yes |
| whole | whole | −174.1170 | −149.0749 | −0.285 | C–O 1.16, C–O 1.16 | C–Br 3.49, O–Br 3.64 | 2.91 | 0.05 | yes |
| whole | whole | −174.1112 | −149.0749 | −0.279 | C–O 1.16, C–O 1.16 | O–Br 3.53, C–Br 3.83 | 2.91 | 0.19 | yes |
| whole | whole | −174.1049 | −149.0749 | −0.273 | C–O 1.16, C–O 1.16 | O–Br 3.62, C–Br 3.84 | 3.41 | 0.26 | yes |

### CO

| Started | Ended | Energy (eV) | E_slab (eV) | Adsorption energy (eV) | Its bonds (Å) | Closest contacts (Å) | Height (Å) | Face's largest move (Å) | Counts |
| --- | --- | --- | --- | --- | --- | --- | --- | --- | --- |
| whole | whole | −165.2857 | −149.0749 | −0.171 | O–C 1.13 | O–Br 3.38, C–Br 3.75 | 2.41 | 0.17 | yes |
| whole | whole | −165.2769 | −149.0749 | −0.163 | O–C 1.13 | C–Br 3.51, O–Br 3.79 | 2.57 | 0.06 | yes |
| whole | whole | −165.2754 | −149.0749 | −0.161 | O–C 1.13 | O–Br 3.39, C–Br 3.75 | 2.42 | 0.12 | yes |
| whole | whole | −165.2749 | −149.0749 | −0.161 | O–C 1.13 | O–Br 3.38, C–Br 3.86 | 2.51 | 0.11 | yes |
| whole | whole | −165.2730 | −149.0749 | −0.159 | O–C 1.13 | O–Br 3.39, C–Br 3.79 | 2.53 | 0.11 | yes |
| whole | whole | −165.2651 | −149.0749 | −0.151 | O–C 1.13 | O–Br 3.47, C–Br 3.72 | 2.55 | 0.15 | yes |
| whole | whole | −165.2614 | −149.0749 | −0.147 | O–C 1.13 | C–Br 3.53, O–Br 3.65 | 2.53 | 0.09 | yes |
| whole | whole | −165.2599 | −149.0749 | −0.146 | O–C 1.13 | C–Br 3.61, O–Br 3.65 | 2.79 | 0.12 | yes |
| whole | whole | −165.2558 | −149.0749 | −0.141 | O–C 1.13 | O–Br 3.52, C–Br 3.64 | 2.67 | 0.15 | yes |
| whole | whole | −165.2548 | −149.0749 | −0.140 | O–C 1.13 | O–Br 3.55, C–Br 3.56 | 2.74 | 0.08 | yes |
| whole | whole | −165.2400 | −149.0749 | −0.126 | O–C 1.13 | O–Br 3.42, C–Br 3.57 | 2.60 | 0.07 | yes |
| whole | whole | −165.2346 | −149.0749 | −0.120 | O–C 1.13 | O–Br 3.48, C–Br 3.62 | 2.92 | 0.18 | yes |
| whole | whole | −165.2318 | −149.0749 | −0.117 | O–C 1.12 | O–Br 3.69, C–Br 3.72 | 3.17 | 0.05 | yes |
| whole | whole | −165.2235 | −149.0749 | −0.109 | O–C 1.13 | O–Br 3.62, C–Br 3.70 | 3.33 | 0.09 | yes |

### NH₃

| Started | Ended | Energy (eV) | E_slab (eV) | Adsorption energy (eV) | Its bonds (Å) | Closest contacts (Å) | Height (Å) | Face's largest move (Å) | Counts |
| --- | --- | --- | --- | --- | --- | --- | --- | --- | --- |
| whole | whole | −170.1286 | −149.0749 | −0.277 | N–H 1.01, N–H 1.01, N–H 1.01 | H–Br 2.95, N–Br 3.29 | 2.17 | 0.21 | yes |
| whole | whole | −170.1208 | −149.0749 | −0.269 | N–H 1.01, N–H 1.01, N–H 1.01 | H–Br 2.95, N–Br 3.18 | 2.15 | 0.29 | yes |
| whole | whole | −170.1184 | −149.0749 | −0.267 | N–H 1.01, N–H 1.01, N–H 1.01 | H–Br 3.03, N–Br 3.17 | 2.36 | 0.11 | yes |
| whole | whole | −170.1181 | −149.0749 | −0.266 | N–H 1.01, N–H 1.01, N–H 1.01 | H–Br 3.06, N–Br 3.24 | 2.23 | 0.23 | yes |
| whole | whole | −170.1178 | −149.0749 | −0.266 | N–H 1.01, N–H 1.01, N–H 1.01 | H–Br 2.97, N–Br 3.13 | 2.04 | 0.30 | yes |
| whole | whole | −170.1175 | −149.0749 | −0.266 | N–H 1.01, N–H 1.01, N–H 1.01 | N–Br 3.08, H–Br 3.19 | 2.32 | 0.26 | yes |
| whole | whole | −170.1163 | −149.0749 | −0.265 | N–H 1.01, N–H 1.01, N–H 1.01 | H–Br 3.11, N–Br 3.14 | 2.21 | 0.35 | yes |
| whole | whole | −170.0212 | −149.0749 | −0.170 | N–H 1.01, N–H 1.01, N–H 1.01 | H–Br 3.18, N–Br 3.99 | 3.19 | 0.18 | yes |
| whole | whole | −170.0141 | −149.0749 | −0.162 | N–H 1.01, N–H 1.01, N–H 1.01 | H–Br 3.45, N–Br 3.97 | 2.84 | 0.09 | yes |
| whole | whole | −170.0134 | −149.0749 | −0.162 | N–H 1.01, N–H 1.01, N–H 1.01 | H–Br 3.23, N–Br 4.10 | 3.45 | 0.09 | yes |
| whole | whole | −170.0093 | −149.0749 | −0.158 | N–H 1.01, N–H 1.01, N–H 1.01 | H–Br 3.32, N–Br 3.81 | 2.67 | 0.08 | yes |
| whole | whole | −170.0040 | −149.0749 | −0.152 | N–H 1.01, N–H 1.01, N–H 1.01 | H–Br 3.22, N–Br 3.76 | 2.82 | 0.10 | yes |
| whole | whole | −169.9886 | −149.0749 | −0.137 | N–H 1.01, N–H 1.01, N–H 1.01 | H–Br 3.08, N–Br 3.72 | 3.07 | 0.16 | yes |
| whole | whole | −169.9732 | −149.0749 | −0.122 | N–H 1.01, N–H 1.01, N–H 1.01 | H–Br 3.74, N–Br 4.23 | 3.42 | 0.11 | yes |

For the most strongly bound try, CO₂, E = −174.1743 − (−149.0749) − (−24.7570) = −0.342 eV. The whole search took 4 minutes on a machine with 60 CPU cores.

## The check in DFT

These lowest tries are run as they are in r²SCAN+rVV10, with a dipole correction, a 600 eV cutoff and a 2×2×1 mesh. Forces remain, since DFT relaxes nothing here and the held atoms never moved. For the clean slab VASP printed:

```
       N       E                     dE             d eps       ncg     rms          rms(c)
DAV:   1    -0.656628843639E+03   -0.65663E+03   -0.74745E+00  1880   0.117E+01    0.179E+00
DAV:   2    -0.656621911132E+03    0.69325E-02   -0.65857E-01  2608   0.395E+00    0.107E+00
DAV:   3    -0.656608215128E+03    0.13696E-01   -0.12025E-01  2816   0.141E+00    0.807E-01
DAV:   4    -0.656608672252E+03   -0.45712E-03   -0.21843E-02  2608   0.470E-01    0.474E-01
DAV:   5    -0.656608353779E+03    0.31847E-03   -0.26889E-03  2736   0.190E-01    0.271E-01
DAV:   6    -0.656608248995E+03    0.10478E-03   -0.12557E-03  2352   0.113E-01    0.791E-02
DAV:   7    -0.656608291633E+03   -0.42638E-04   -0.32068E-04  2040   0.624E-02    0.632E-02
DAV:   8    -0.656608335478E+03   -0.43845E-04   -0.75261E-05  1360   0.450E-02    0.341E-02
DAV:   9    -0.656608415148E+03   -0.79670E-04   -0.54715E-05  1320   0.438E-02    0.111E-02
DAV:  10    -0.656608460783E+03   -0.45635E-04   -0.39473E-05  1320   0.464E-02    0.342E-03
DAV:  11    -0.656608521435E+03   -0.60652E-04   -0.48998E-05  1368   0.356E-02    0.338E-03
DAV:  12    -0.656608554116E+03   -0.32681E-04   -0.24971E-05  1312   0.367E-02
   1 F= -.65660855E+03 E0= -.65660855E+03  d E =-.134210E-13

  FREE ENERGIE OF THE ION-ELECTRON SYSTEM (eV)
  ---------------------------------------------------
  free  energy   TOTEN  =      -656.60855412 eV

  energy  without entropy=     -656.60855412  energy(sigma->0) =     -656.60855412

 dipolmoment           0.000000      0.000000     -0.036302 electrons x Angstroem
```

With CO₂:

```
       N       E                     dE             d eps       ncg     rms          rms(c)
DAV:   1    -0.682008237869E+03   -0.68201E+03   -0.79559E+00  2032   0.122E+01    0.190E+00
DAV:   2    -0.681990250827E+03    0.17987E-01   -0.66361E-01  2840   0.385E+00    0.111E+00
DAV:   3    -0.681973703599E+03    0.16547E-01   -0.13305E-01  2840   0.145E+00    0.697E-01
DAV:   4    -0.681974705721E+03   -0.10021E-02   -0.24724E-02  2840   0.501E-01    0.455E-01
DAV:   5    -0.681974327130E+03    0.37859E-03   -0.20268E-03  2888   0.185E-01    0.232E-01
DAV:   6    -0.681974211270E+03    0.11586E-03   -0.10908E-03  2728   0.107E-01    0.492E-02
DAV:   7    -0.681974280585E+03   -0.69315E-04   -0.28302E-04  1984   0.554E-02    0.343E-02
DAV:   8    -0.681974354998E+03   -0.74412E-04   -0.63891E-05  1448   0.408E-02    0.165E-02
DAV:   9    -0.681974448559E+03   -0.93561E-04   -0.36036E-05  1400   0.361E-02    0.774E-03
DAV:  10    -0.681974507293E+03   -0.58734E-04   -0.31593E-05  1408   0.343E-02    0.454E-03
DAV:  11    -0.681974557692E+03   -0.50399E-04   -0.32117E-05  1440   0.307E-02    0.243E-03
DAV:  12    -0.681974590682E+03   -0.32990E-04   -0.21511E-05  1384   0.287E-02
   1 F= -.68197459E+03 E0= -.68197459E+03  d E =-.296627E-23

  FREE ENERGIE OF THE ION-ELECTRON SYSTEM (eV)
  ---------------------------------------------------
  free  energy   TOTEN  =      -681.97459068 eV

  energy  without entropy=     -681.97459068  energy(sigma->0) =     -681.97459068

 dipolmoment           0.000000      0.000000     -0.029405 electrons x Angstroem

 POSITION                                       TOTAL-FORCE (eV/Angst)
 -----------------------------------------------------------------------------------
      5.23974      7.24092     30.24018         0.093567      0.004505      0.011399
      6.24137      7.41981     30.79371         0.176364      0.025079      0.108792
      4.23364      7.06077     29.69249        -0.268850     -0.041468     -0.168012
      5.37171      7.02092      9.43384         0.017032     -0.015527     -0.058228
      1.26031      2.94588      9.43934         0.004057     -0.025974     -0.047485
      6.95238      2.87024     21.02391         0.005470     -0.001521      0.003832
      2.83258      7.04433     21.03094        -0.001932     -0.006072     -0.011225
      2.77194      2.89319     26.22986         0.006024     -0.007615     -0.079607
      6.89378      7.08117     26.24062        -0.000983     -0.003726     -0.039355
      5.47397      0.53115      8.04693        -0.010288     -0.039442      0.030966
      1.37241      1.13615      8.04590        -0.011875      0.048168      0.024938
      1.19964      4.85691      8.18780         0.014984     -0.038744      0.041690
      5.33343      5.11189      8.17476         0.021033      0.044267      0.036963
      7.25660      7.01935     10.76393        -0.000091     -0.016770      0.024098
      3.14823      2.95232     10.76488        -0.001514      0.016326      0.030433
      7.68386      2.77668     10.81112         0.017565      0.011323     -0.005727
      3.55856      7.15890     10.80232         0.028920      0.003340      0.001692
      5.42869      1.99910     13.20058        -0.003003     -0.006746      0.018642
      1.31315      7.91130     13.20496        -0.009262      0.005789      0.056086
      8.20557      4.62466     14.23161        -0.001928     -0.005257      0.004055
      4.09022      5.28765     14.23461        -0.003258      0.004844     -0.011800
      4.14011      0.47153     16.27365        -0.004718      0.012528     -0.008837
      0.02340      1.13603     16.27433        -0.004203      0.000337     -0.006336
      2.78959      3.75313     17.28133        -0.004268      0.013977     -0.001142
      6.90494      6.15657     17.28312        -0.000153     -0.014356      0.002903
      0.53411      2.97456     19.65291        -0.028154      0.005868      0.007463
      4.64531      6.93644     19.65773        -0.015661      0.011314      0.007227
      5.06005      2.84597     19.70280         0.002647     -0.005856      0.003777
      0.94174      7.07089     19.70764         0.009598     -0.000208      0.001830
      6.97966      0.99587     22.33073        -0.011656     -0.014049     -0.004874
      2.85983      0.61650     22.33497        -0.001093      0.012679     -0.004106
      6.87100      4.71355     22.37321        -0.005949      0.014047      0.008712
      2.75194      5.20226     22.38076        -0.004568     -0.025611      0.015678
      0.90758      2.89620     24.90851        -0.013305      0.017299     -0.018792
      5.04472      7.06826     24.90458         0.002237      0.000912     -0.008688
      4.61531      2.86418     24.87597         0.012163      0.014166     -0.007348
      0.52119      7.03975     24.91950         0.010447     -0.001101     -0.011338
      2.75973      1.04106     27.55402         0.028417     -0.034920      0.058950
      6.90670      0.66263     27.52736        -0.024878     -0.007589      0.037106
      2.82358      4.77470     27.50939        -0.014458      0.034201      0.060978
      6.87626      5.23599     27.58753         0.008044      0.011536      0.008217
      2.30802      2.43067     14.23684        -0.008922     -0.016005     -0.037321
      6.42509      7.48265     14.23754        -0.011770      0.011532     -0.032089
      5.92176      3.32972     16.26586         0.003503     -0.006199     -0.016820
      1.80410      6.58082     16.27322         0.004668      0.010720     -0.027299
 -----------------------------------------------------------------------------------
    total drift:                                0.039862      0.021349     -0.031461
```

For CO₂ alone:

```
  FREE ENERGIE OF THE ION-ELECTRON SYSTEM (eV)
  ---------------------------------------------------
  free  energy   TOTEN  =       -25.19075556 eV

  energy  without entropy=      -25.19075556  energy(sigma->0) =      -25.19075556
```

So E = −681.9746 − (−656.6086) − (−25.1908) = −0.175 eV, against PET-MAD's −0.342. The largest force on the molecule's atoms is 0.32 eV/Å.

With NH₃:

```
       N       E                     dE             d eps       ncg     rms          rms(c)
DAV:   1    -0.677080839773E+03   -0.67708E+03   -0.78180E+00  1952   0.116E+01    0.181E+00
DAV:   2    -0.677059043056E+03    0.21797E-01   -0.69026E-01  2688   0.389E+00    0.114E+00
DAV:   3    -0.677036910580E+03    0.22132E-01   -0.15297E-01  2768   0.159E+00    0.686E-01
DAV:   4    -0.677038698095E+03   -0.17875E-02   -0.28510E-02  2776   0.502E-01    0.437E-01
DAV:   5    -0.677038367041E+03    0.33105E-03   -0.22487E-03  2904   0.194E-01    0.201E-01
DAV:   6    -0.677038301986E+03    0.65055E-04   -0.12069E-03  2496   0.987E-02    0.409E-02
DAV:   7    -0.677038341247E+03   -0.39261E-04   -0.26181E-04  1912   0.576E-02
   1 F= -.67703834E+03 E0= -.67703834E+03  d E =-.393982E-12

  FREE ENERGIE OF THE ION-ELECTRON SYSTEM (eV)
  ---------------------------------------------------
  free  energy   TOTEN  =      -677.03834125 eV

  energy  without entropy=     -677.03834125  energy(sigma->0) =     -677.03834125

 dipolmoment           0.000000      0.000000     -0.243845 electrons x Angstroem

 POSITION                                       TOTAL-FORCE (eV/Angst)
 -----------------------------------------------------------------------------------
      5.26050      1.87367     29.71915        -0.046506     -0.023738      0.007608
      5.84018      3.14641     30.55565        -0.011424      0.025307      0.012180
      4.69601      3.36919     29.41203        -0.041483      0.014504      0.004384
      5.53337      2.84544     29.63845         0.087782      0.001569     -0.040814
      5.37171      7.02092      9.43384         0.017134     -0.015692     -0.061447
      1.26031      2.94588      9.43934         0.004180     -0.026132     -0.050591
      6.95238      2.87024     21.02391         0.009110     -0.006721      0.004822
      2.83258      7.04433     21.03094        -0.006296     -0.005717     -0.001425
      2.70125      2.83381     26.27549         0.011665      0.000030      0.057256
      6.84280      7.01663     26.29658        -0.014717      0.016868      0.020146
      5.47397      0.53115      8.04693        -0.010633     -0.038907      0.027129
      1.37241      1.13615      8.04590        -0.012204      0.047276      0.020955
      1.19964      4.85691      8.18780         0.014611     -0.037950      0.037610
      5.33343      5.11189      8.17476         0.020717      0.042980      0.032733
      7.25660      7.01935     10.76393         0.002813     -0.016527      0.026851
      3.14823      2.95232     10.76488         0.001399      0.015628      0.033103
      7.68386      2.77668     10.81112         0.014073      0.010192     -0.001170
      3.55856      7.15890     10.80232         0.025445      0.003916      0.006288
      5.42869      1.99910     13.20058        -0.002169     -0.005714      0.015211
      1.31315      7.91130     13.20496        -0.008353      0.004193      0.052690
      8.20557      4.62466     14.23161        -0.002814     -0.005719      0.002995
      4.09022      5.28765     14.23461        -0.004068      0.004949     -0.012972
      4.14011      0.47153     16.27365        -0.004466      0.011772     -0.005250
      0.02340      1.13603     16.27433        -0.004018      0.000362     -0.002897
      2.78959      3.75313     17.28133        -0.005357      0.012471      0.004693
      6.90494      6.15657     17.28312        -0.001785     -0.012752      0.010111
      0.53411      2.97456     19.65291        -0.025355      0.006680      0.002326
      4.64531      6.93644     19.65773        -0.014935      0.009489      0.006903
      5.06005      2.84597     19.70280         0.000097     -0.006463      0.002563
      0.94174      7.07089     19.70764         0.008961     -0.000053      0.002655
      6.97966      0.99587     22.33073        -0.020758     -0.021352      0.014670
      2.85983      0.61650     22.33497        -0.005214      0.019635      0.004288
      6.87100      4.71355     22.37321        -0.014891      0.006091      0.031209
      2.75194      5.20226     22.38076        -0.011014     -0.034620      0.017672
      0.84541      2.84104     24.95818        -0.016917      0.008075     -0.047670
      5.03723      7.03502     24.88946        -0.038964      0.003872     -0.013401
      4.56269      2.91721     24.96245         0.019248     -0.005335     -0.003513
      0.49950      6.96550     25.00849         0.049903     -0.011428     -0.058873
      2.73385      0.93511     27.55033         0.021550      0.040877      0.007983
      6.83302      0.61718     27.56162        -0.011973      0.006124     -0.023757
      2.64334      4.65779     27.66394         0.029701     -0.021026     -0.032718
      6.72673      5.16877     27.63389         0.011338     -0.015833      0.002097
      2.30802      2.43067     14.23684        -0.010046     -0.016190     -0.035878
      6.42509      7.48265     14.23754        -0.012912      0.011496     -0.030837
      5.92176      3.32972     16.26586         0.003895     -0.007143     -0.017445
      1.80410      6.58082     16.27322         0.005648      0.010657     -0.028473
 -----------------------------------------------------------------------------------
    total drift:                                0.052251      0.033268     -0.049051
```

For NH₃ alone:

```
  FREE ENERGIE OF THE ION-ELECTRON SYSTEM (eV)
  ---------------------------------------------------
  free  energy   TOTEN  =       -20.19720939 eV

  energy  without entropy=      -20.19720939  energy(sigma->0) =      -20.19720939
```

So E = −677.0383 − (−656.6086) − (−20.1972) = −0.233 eV, against PET-MAD's −0.277. The largest force on the molecule's atoms is 0.10 eV/Å.

With H₂O:

```
       N       E                     dE             d eps       ncg     rms          rms(c)
DAV:   1    -0.671955604684E+03   -0.67196E+03   -0.78788E+00  1928   0.119E+01    0.182E+00
DAV:   2    -0.671938444148E+03    0.17161E-01   -0.70035E-01  2800   0.385E+00    0.114E+00
DAV:   3    -0.671913394973E+03    0.25049E-01   -0.13915E-01  2672   0.158E+00    0.587E-01
DAV:   4    -0.671915309109E+03   -0.19141E-02   -0.37080E-02  2832   0.586E-01    0.445E-01
DAV:   5    -0.671915048763E+03    0.26035E-03   -0.29990E-03  2888   0.244E-01    0.164E-01
DAV:   6    -0.671914993023E+03    0.55740E-04   -0.10878E-03  2616   0.119E-01    0.375E-02
DAV:   7    -0.671915002888E+03   -0.98651E-05   -0.15433E-04  1800   0.536E-02
   1 F= -.67191500E+03 E0= -.67191500E+03  d E =-.233957E-19

  FREE ENERGIE OF THE ION-ELECTRON SYSTEM (eV)
  ---------------------------------------------------
  free  energy   TOTEN  =      -671.91500289 eV

  energy  without entropy=     -671.91500289  energy(sigma->0) =     -671.91500289

 dipolmoment           0.000000      0.000000      0.047528 electrons x Angstroem

 POSITION                                       TOTAL-FORCE (eV/Angst)
 -----------------------------------------------------------------------------------
      4.86609      7.77819     29.29254         0.056625      0.029476     -0.013601
      4.77225      6.26450     29.33188         0.034975     -0.005208     -0.006573
      4.23636      7.05997     29.40129        -0.071924     -0.008688      0.005820
      5.37171      7.02092      9.43384         0.017275     -0.015264     -0.060559
      1.26031      2.94588      9.43934         0.004231     -0.025809     -0.049748
      6.95238      2.87024     21.02391         0.003963     -0.005694      0.014864
      2.83258      7.04433     21.03094         0.002936     -0.015293     -0.004519
      2.79885      2.93727     26.31358        -0.004762      0.013542     -0.009382
      6.93521      7.07102     26.31922         0.002850      0.002386      0.014605
      5.47397      0.53115      8.04693        -0.010399     -0.039328      0.028759
      1.37241      1.13615      8.04590        -0.011988      0.048464      0.022594
      1.19964      4.85691      8.18780         0.014931     -0.038443      0.039172
      5.33343      5.11189      8.17476         0.021006      0.044322      0.034365
      7.25660      7.01935     10.76393         0.002085     -0.016192      0.027116
      3.14823      2.95232     10.76488         0.000708      0.016102      0.033455
      7.68386      2.77668     10.81112         0.015339      0.010733     -0.001099
      3.55856      7.15890     10.80232         0.026650      0.004173      0.006365
      5.42869      1.99910     13.20058        -0.002001     -0.005444      0.016513
      1.31315      7.91130     13.20496        -0.008215      0.004782      0.053979
      8.20557      4.62466     14.23161        -0.002368     -0.005494      0.003453
      4.09022      5.28765     14.23461        -0.003675      0.005347     -0.012337
      4.14011      0.47153     16.27365        -0.004308      0.012296     -0.005483
      0.02340      1.13603     16.27433        -0.003746      0.000811     -0.003018
      2.78959      3.75313     17.28133        -0.005325      0.012680      0.004252
      6.90494      6.15657     17.28312        -0.000965     -0.012694      0.008667
      0.53411      2.97456     19.65291        -0.027615      0.007117      0.005814
      4.64531      6.93644     19.65773        -0.015051      0.012037      0.004557
      5.06005      2.84597     19.70280         0.003022     -0.004360      0.004199
      0.94174      7.07089     19.70764         0.010317      0.001041      0.003991
      6.97966      0.99587     22.33073        -0.007380     -0.010677      0.011545
      2.85983      0.61650     22.33497         0.005594      0.021767      0.025176
      6.87100      4.71355     22.37321        -0.001323      0.020153      0.025855
      2.75194      5.20226     22.38076        -0.001108     -0.020964      0.035412
      0.94016      2.91141     24.97911        -0.012950     -0.019961     -0.046136
      5.07454      7.07761     25.00814        -0.037332      0.001518     -0.030043
      4.65944      2.90281     24.98009         0.008037      0.004264     -0.062794
      0.54694      7.08609     24.98393         0.041250      0.003892     -0.038571
      2.82564      1.09847     27.65793        -0.013644     -0.031654      0.003645
      6.95539      0.62134     27.66361        -0.015317     -0.022550     -0.001007
      2.81368      4.84587     27.55852         0.008208     -0.000250      0.013211
      6.96071      5.18899     27.62206        -0.006678      0.026517      0.008270
      2.30802      2.43067     14.23684        -0.009678     -0.015816     -0.035134
      6.42509      7.48265     14.23754        -0.012502      0.011715     -0.029853
      5.92176      3.32972     16.26586         0.004467     -0.006693     -0.017367
      1.80410      6.58082     16.27322         0.005783      0.011343     -0.028429
 -----------------------------------------------------------------------------------
    total drift:                                0.038103      0.014813     -0.083399
```

For H₂O alone:

```
  FREE ENERGIE OF THE ION-ELECTRON SYSTEM (eV)
  ---------------------------------------------------
  free  energy   TOTEN  =       -15.06444121 eV

  energy  without entropy=      -15.06444121  energy(sigma->0) =      -15.06444121
```

So E = −671.9150 − (−656.6086) − (−15.0644) = −0.242 eV, against PET-MAD's −0.251. The largest force on the molecule's atoms is 0.07 eV/Å.

With H₂O, split:

```
       N       E                     dE             d eps       ncg     rms          rms(c)
DAV:   1    -0.671392722058E+03   -0.67139E+03   -0.75908E+00  2016   0.117E+01    0.191E+00
DAV:   2    -0.671381812503E+03    0.10910E-01   -0.62856E-01  2808   0.392E+00    0.111E+00
DAV:   3    -0.671370613431E+03    0.11199E-01   -0.12494E-01  2848   0.167E+00    0.704E-01
DAV:   4    -0.671371785826E+03   -0.11724E-02   -0.22894E-02  2816   0.543E-01    0.489E-01
DAV:   5    -0.671371372146E+03    0.41368E-03   -0.42838E-03  2896   0.347E-01    0.196E-01
DAV:   6    -0.671371431997E+03   -0.59852E-04   -0.17589E-03  2592   0.130E-01    0.828E-02
DAV:   7    -0.671371417467E+03    0.14531E-04   -0.43909E-04  2216   0.106E-01
   1 F= -.67137142E+03 E0= -.67137142E+03  d E =-.846120E-20

  FREE ENERGIE OF THE ION-ELECTRON SYSTEM (eV)
  ---------------------------------------------------
  free  energy   TOTEN  =      -671.37141747 eV

  energy  without entropy=     -671.37141747  energy(sigma->0) =     -671.37141747

 dipolmoment           0.000000      0.000000      0.056355 electrons x Angstroem

 POSITION                                       TOTAL-FORCE (eV/Angst)
 -----------------------------------------------------------------------------------
      1.77293      3.94702     26.96244        -0.017613      0.017072     -0.037134
      1.25851      1.67236     25.36667         0.014529     -0.055578      0.019994
      2.38287      3.97796     27.71646        -0.119761      0.122054      0.049770
      5.37171      7.02092      9.43384         0.016828     -0.015011     -0.061349
      1.26031      2.94588      9.43934         0.003953     -0.025694     -0.050392
      6.95238      2.87024     21.02391         0.029108     -0.074396      0.074324
      2.83258      7.04433     21.03094         0.022596     -0.010221     -0.039851
      3.64623      2.78959     27.53855         0.219242     -0.108301     -0.005972
      7.17084      7.08492     26.28978        -0.048879      0.038142     -0.016055
      5.47397      0.53115      8.04693        -0.010833     -0.039711      0.027673
      1.37241      1.13615      8.04590        -0.012440      0.049263      0.021632
      1.19964      4.85691      8.18780         0.014506     -0.038702      0.038124
      5.33343      5.11189      8.17476         0.020573      0.044965      0.033274
      7.25660      7.01935     10.76393         0.000730     -0.016041      0.025272
      3.14823      2.95232     10.76488        -0.000823      0.016315      0.031424
      7.68386      2.77668     10.81112         0.015698      0.011002     -0.003018
      3.55856      7.15890     10.80232         0.027079      0.004315      0.004350
      5.42869      1.99910     13.20058        -0.002485     -0.005686      0.014619
      1.31315      7.91130     13.20496        -0.008749      0.004963      0.052190
      8.20557      4.62466     14.23161        -0.003098     -0.004585      0.002938
      4.09022      5.28765     14.23461        -0.003846      0.006183     -0.013617
      4.14011      0.47153     16.27365        -0.004895      0.011545     -0.006276
      0.02340      1.13603     16.27433        -0.004031     -0.000128     -0.004437
      2.78959      3.75313     17.28133        -0.004731      0.015000     -0.000043
      6.90494      6.15657     17.28312        -0.000814     -0.010102      0.013058
      0.53411      2.97456     19.65291        -0.024358      0.012384     -0.001615
      4.64531      6.93644     19.65773        -0.025093      0.011095      0.011989
      5.06005      2.84597     19.70280         0.001006      0.002483     -0.002019
      0.94174      7.07089     19.70764         0.020339      0.001543      0.022531
      6.97966      0.99587     22.33073        -0.070919     -0.024433     -0.071772
      2.85983      0.61650     22.33497         0.027894      0.052183      0.016809
      6.87100      4.71355     22.37321        -0.051881      0.052169      0.018887
      2.75194      5.20226     22.38076         0.035645     -0.060597      0.026192
      0.89134      2.93844     24.81292        -0.027272      0.080568     -0.038083
      5.27063      7.01976     25.02424         0.007624     -0.019126     -0.017526
      4.79991      3.08261     25.58161         0.030407     -0.001404     -0.020655
      0.73792      7.08274     24.86543        -0.017004     -0.008041      0.001872
      2.80640      0.65709     27.53382        -0.005501     -0.058573      0.003723
      7.15455      0.66319     27.57018        -0.006644      0.008915     -0.010147
      4.93998      3.05142     29.39216        -0.017183      0.010304     -0.007571
      7.32281      5.27210     27.65253        -0.005427      0.004465      0.012182
      2.30802      2.43067     14.23684        -0.010261     -0.014563     -0.035525
      6.42509      7.48265     14.23754        -0.013143      0.012123     -0.032309
      5.92176      3.32972     16.26586         0.002900     -0.008350     -0.015525
      1.80410      6.58082     16.27322         0.007026      0.010190     -0.031937
 -----------------------------------------------------------------------------------
    total drift:                                0.057843      0.005903     -0.037525
```

So E = −671.3714 − (−656.6086) − (−15.0644) = 0.302 eV, against PET-MAD's 0.271. The largest force on the molecule's atoms is 0.18 eV/Å.

## Result

| Molecule | PET-MAD (eV) | DFT at that geometry, where checked (eV) | Closest contacts (Å) |
| --- | --- | --- | --- |
| CO₂ | −0.34 | −0.18 | O–Br 3.46, C–Br 3.62 |
| NH₃ | −0.28 | −0.23 | H–Br 2.95, N–Br 3.29 |
| H₂O | −0.25 | −0.24 | H–Br 2.89, O–Br 3.21 |
| CO | −0.17 |  | O–Br 3.38, C–Br 3.75 |
| H₂O, split | 0.27 | 0.30 | H–Br 1.43, O–Ge 1.74 |

DFT differs from PET-MAD by +0.17, +0.04, +0.01 and +0.03 eV. The largest in size, 0.17 eV, is taken as PET-MAD's error bar for the molecules that were checked.

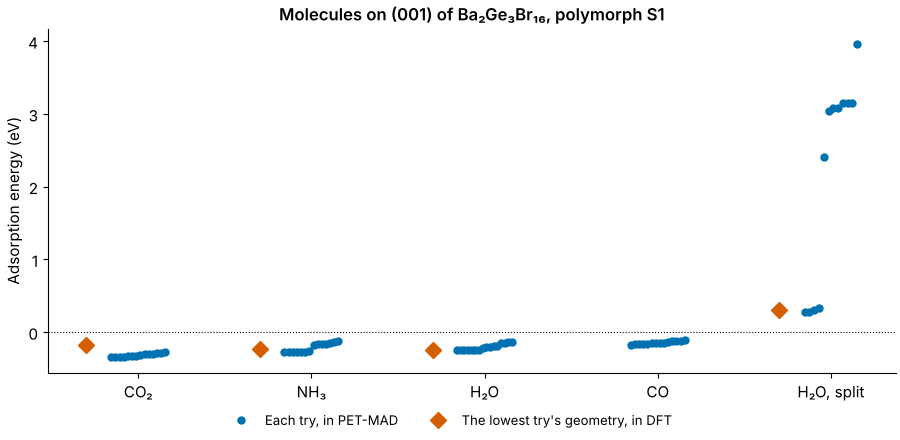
The adsorption energy at the end of each try that counts. Below zero the molecule is bound.

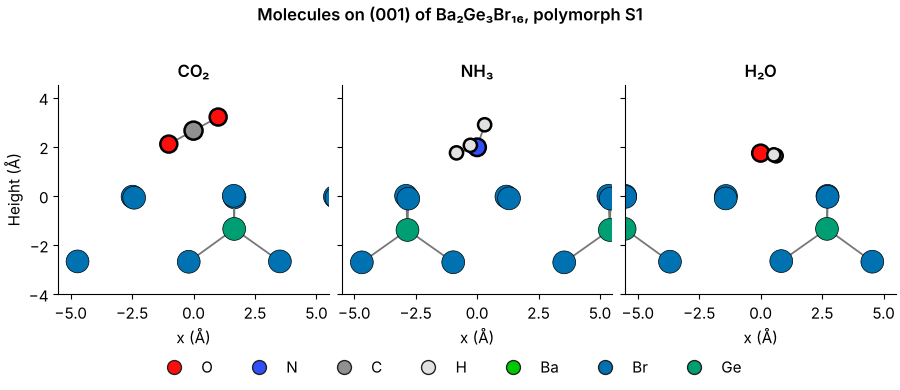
The geometries of the most strongly bound molecules in PET-MAD, seen along y, with a slice of the slab 7.2 Å deep. The molecule's atoms have heavy outlines and are drawn in front, and heights are from the face's outermost atom, which can lie outside the slice.

## Limits

These are static energies at 0 K for one molecule in each cell, with no zero-point energy or entropy. No barrier to splitting was calculated, and a search from random starts can miss the lowest site. Molecules with a spin, such as O₂, were left out, as PET-MAD has none. CO₂ was only started straight, and its lowest try stayed nearly so. Bent and bonded to the face, it might bind far more strongly. Under H₂O, split, an atom of the face moves 3.3 Å.
